# Thermal expansion and heat capacity: Mg2SbP3O12, polymorph F1

The nominal charges in Mg2SbP3O12 are Mg +2, Sb +5, P +5 and O -2.

The phonons here are calculated in the learned interatomic potential that was used for the structure search.

A harmonic crystal doesn't expand. A real one does because its frequencies change with strain, so that straining it can lower the phonons' free energy at the cost of some elastic energy. Two routes are taken. The first expands to first order about the static structure, which gives every direction. The second finds the least of the free energy over several volumes, which also gives the bulk modulus against temperature, but it keeps the static shape of the cell at each volume. Neither includes the change of frequency that the phonons' own amplitudes bring.

Polymorph F1's values are those of ordering F2-1 (P-1, 36 atoms) alone. It stands for 100% of the weight at 300 K, which is its own and that of any other orderings that weren't calculated and are assigned to it. It is periodic, so disorder among the sites isn't included.

## Polymorph F1

The ordering (P-1, 36 atoms) was taken from DFT and relaxed again in the learned potential, since phonons need a structure at rest in the forces that are used. Its volume went from 10.974 to 11.008 Å³ per atom, a change of 0.3%, and the furthest that an atom moved within the cell was 0.040 Å. The conventional cell is then a = 7.818, b = 7.918 and c = 8.323 Å, with α = 114.8°, β = 91.2° and γ = 118.2°.

The force constants come from moving each of the 36 atoms of the primitive cell by ±0.02 Å along three axes, in a supercell of 3456 atoms. On a mesh of 8×8×8 wave vectors, which avoids Γ, the frequencies reach 40.18 THz and average 15.65 THz. As interpolated, the lowest is imaginary, at 0.35i THz, and the 0.01% of the modes that are imaginary or under 0.1 THz are left out of every sum.

The softest interpolated modes were calculated again in supercells that hold their wave vectors, which are given in the conventional cell's reciprocal axes.

| q | Atoms in the supercell | Lowest mode as interpolated (THz) | Calculated directly (THz) |
| --- | --- | --- | --- |
| (−1/17, −1/17, 1/17) | 612 | 0.36i | 0.52 |

The mesh's modes are spread as follows, per atom of the crystal. Each mode is divided among the elements by their shares of its kinetic energy.

| Frequency (THz) | All | O | Mg | P | Sb |
| --- | --- | --- | --- | --- | --- |
| 0.00 to 1.34 | 0.0039 | 0.0016 | 0.0004 | 0.0008 | 0.0011 |
| 1.34 to 2.68 | 0.0377 | 0.0152 | 0.0036 | 0.0072 | 0.0116 |
| 2.68 to 4.02 | 0.1186 | 0.0425 | 0.0193 | 0.0178 | 0.0390 |
| 4.02 to 5.36 | 0.2049 | 0.0999 | 0.0483 | 0.0320 | 0.0247 |
| 5.36 to 6.70 | 0.2364 | 0.1427 | 0.0434 | 0.0294 | 0.0210 |
| 6.70 to 8.04 | 0.2374 | 0.1510 | 0.0489 | 0.0240 | 0.0136 |
| 8.04 to 9.38 | 0.2268 | 0.1526 | 0.0347 | 0.0277 | 0.0119 |
| 9.38 to 10.72 | 0.2066 | 0.1423 | 0.0360 | 0.0162 | 0.0122 |
| 10.72 to 12.06 | 0.1268 | 0.0916 | 0.0198 | 0.0075 | 0.0079 |
| 12.06 to 13.39 | 0.0970 | 0.0653 | 0.0249 | 0.0039 | 0.0029 |
| 13.39 to 14.73 | 0.1696 | 0.1403 | 0.0141 | 0.0106 | 0.0046 |
| 14.73 to 16.07 | 0.1373 | 0.1079 | 0.0141 | 0.0130 | 0.0022 |
| 16.07 to 17.41 | 0.2033 | 0.1454 | 0.0128 | 0.0433 | 0.0019 |
| 17.41 to 18.75 | 0.1602 | 0.1019 | 0.0053 | 0.0467 | 0.0063 |
| 18.75 to 20.09 | 0.0393 | 0.0295 | 0.0009 | 0.0083 | 0.0005 |
| 20.09 to 21.43 | 0.1274 | 0.0893 | 0.0049 | 0.0290 | 0.0042 |
| 24.11 to 25.45 | 0.0450 | 0.0318 | 0.0001 | 0.0131 | 0.0001 |
| 25.45 to 26.79 | 0.0624 | 0.0465 | 0.0004 | 0.0154 | 0.0001 |
| 26.79 to 28.13 | 0.0707 | 0.0560 | 0.0004 | 0.0142 | 0.0002 |
| 28.13 to 29.47 | 0.0438 | 0.0365 | 0.0004 | 0.0069 | 0.0001 |
| 29.47 to 30.81 | 0.0612 | 0.0539 | 0.0003 | 0.0066 | 0.0004 |
| 30.81 to 32.15 | 0.0501 | 0.0415 | 0.0002 | 0.0084 | 0.0001 |
| 32.15 to 33.49 | 0.0541 | 0.0381 | 0.0001 | 0.0159 | 0.0001 |
| 33.49 to 34.83 | 0.0796 | 0.0562 | 0.0001 | 0.0233 | 0.0001 |
| 34.83 to 36.17 | 0.0329 | 0.0230 | 0.0001 | 0.0098 | 0.0000 |
| 36.17 to 37.51 | 0.0131 | 0.0080 | 0.0000 | 0.0051 | 0.0000 |
| 37.51 to 38.85 | 0.0964 | 0.0575 | 0.0001 | 0.0387 | 0.0000 |
| 38.85 to 40.18 | 0.0572 | 0.0320 | 0.0001 | 0.0251 | 0.0000 |

### Heat capacity and entropy

With x = hν/kT, a mode adds k·x²eˣ/(eˣ − 1)² to the heat capacity, k[x/(eˣ − 1) − ln(1 − e⁻ˣ)] to the entropy, and hν/2 + kT ln(1 − e⁻ˣ) to the free energy. These are averaged over the mesh, and given per atom. The mean square frequency is 348.44 THz², which corresponds to a Debye temperature of (h/k)·√(5⟨ν²⟩/3) = 1157 K.

| T (K) | Free energy (meV) | Energy (meV) | Entropy (k) | Cv (k) | Cv (J/(g K)) |
| --- | --- | --- | --- | --- | --- |
| 0 | 97.10 | 97.10 | 0.0000 | 0.0000 | 0.0000 |
| 30 | 97.09 | 97.13 | 0.0131 | 0.0423 | 0.0139 |
| 40 | 97.07 | 97.18 | 0.0321 | 0.0965 | 0.0317 |
| 50 | 97.03 | 97.30 | 0.0613 | 0.1697 | 0.0558 |
| 75 | 96.79 | 97.90 | 0.1715 | 0.3955 | 0.1300 |
| 100 | 96.27 | 99.01 | 0.3180 | 0.6332 | 0.2081 |
| 125 | 95.41 | 100.62 | 0.4837 | 0.8573 | 0.2818 |
| 150 | 94.18 | 102.69 | 0.6583 | 1.0609 | 0.3487 |
| 200 | 90.58 | 108.03 | 1.0126 | 1.4050 | 0.4619 |
| 250 | 85.47 | 114.69 | 1.3565 | 1.6773 | 0.5514 |
| 300 | 78.91 | 122.40 | 1.6823 | 1.8945 | 0.6228 |
| 350 | 71.00 | 130.96 | 1.9879 | 2.0691 | 0.6802 |
| 400 | 61.81 | 140.19 | 2.2737 | 2.2103 | 0.7266 |
| 450 | 51.43 | 149.97 | 2.5409 | 2.3251 | 0.7643 |
| 500 | 39.94 | 160.19 | 2.7909 | 2.4190 | 0.7952 |
| 600 | 13.89 | 181.68 | 3.2452 | 2.5599 | 0.8415 |
| 700 | −15.84 | 204.19 | 3.6476 | 2.6577 | 0.8737 |
| 800 | −48.85 | 227.41 | 4.0073 | 2.7275 | 0.8966 |
| 900 | −84.80 | 251.14 | 4.3317 | 2.7786 | 0.9134 |
| 1000 | −123.42 | 275.26 | 4.6265 | 2.8169 | 0.9260 |

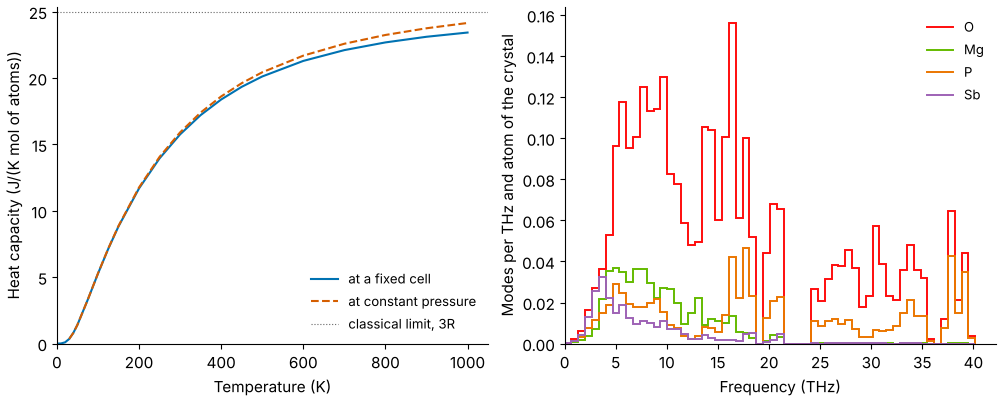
The lattice's heat capacity in F1 (left), and the density of the phonons from which it comes, divided among the elements by their shares of each mode's kinetic energy (right).

### Stiffness

The cell was strained by ±0.6% in each of the six Voigt directions, with shears as engineering strains, and its atoms were relaxed each time. x, y and z are the Cartesian axes in which the conventional cell's unit vectors are a = (1.000, 0.000, 0.000), b = (−0.473, 0.881, 0.000), c = (−0.021, −0.488, 0.873). Stresses are in GPa, and positive in tension.

| Strain | xx | yy | zz | yz | xz | xy | Energy (meV/atom) | Largest shift (Å) |
| --- | --- | --- | --- | --- | --- | --- | --- | --- |
| +xx | 0.980 | 0.197 | 0.402 | 0.094 | 0.055 | −0.136 | 0.206 | 0.013 |
| −xx | −0.983 | −0.205 | −0.406 | −0.094 | −0.057 | 0.139 | 0.206 | 0.013 |
| +yy | 0.194 | 0.757 | 0.319 | 0.141 | 0.014 | −0.180 | 0.158 | 0.013 |
| −yy | −0.210 | −0.816 | −0.334 | −0.155 | −0.012 | 0.172 | 0.166 | 0.012 |
| +zz | 0.398 | 0.318 | 1.588 | 0.257 | 0.103 | −0.091 | 0.333 | 0.011 |
| −zz | −0.414 | −0.340 | −1.649 | −0.255 | −0.105 | 0.092 | 0.337 | 0.010 |
| +yz | 0.093 | 0.143 | 0.253 | 0.424 | −0.071 | 0.004 | 0.087 | 0.008 |
| −yz | −0.096 | −0.153 | −0.261 | −0.422 | 0.072 | −0.005 | 0.087 | 0.008 |
| +xz | 0.055 | 0.013 | 0.106 | −0.070 | 0.400 | −0.024 | 0.082 | 0.006 |
| −xz | −0.058 | −0.016 | −0.105 | 0.071 | −0.400 | 0.024 | 0.086 | 0.006 |
| +xy | −0.140 | −0.179 | −0.094 | 0.003 | −0.026 | 0.472 | 0.101 | 0.006 |
| −xy | 0.134 | 0.173 | 0.092 | −0.005 | 0.024 | −0.469 | 0.100 | 0.006 |

Each column of the stiffness is the difference between two such stresses over 0.012. So C₁₁ = (0.980 − (−0.983))/0.012 = 163.5 GPa. Making the matrix symmetric and giving it the relaxed structure's symmetry changes no entry by more than 0.3 GPa.

| C (GPa) | xx | yy | zz | yz | xz | xy |
| --- | --- | --- | --- | --- | --- | --- |
| xx | 163.5 | 33.6 | 67.5 | 15.7 | 9.4 | −22.8 |
| yy | 33.6 | 131.0 | 54.6 | 24.7 | 2.3 | −29.3 |
| zz | 67.5 | 54.6 | 269.8 | 42.8 | 17.5 | −15.4 |
| yz | 15.7 | 24.7 | 42.8 | 70.5 | −11.8 | 0.7 |
| xz | 9.4 | 2.3 | 17.5 | −11.8 | 66.6 | −4.1 |
| xy | −22.8 | −29.3 | −15.4 | 0.7 | −4.1 | 78.4 |

Its least eigenvalue is 46.1 GPa, so it resists every strain. Its inverse is the compliance S, and one over the sum of S's upper left nine entries is the static bulk modulus under even pressure, 67.9 GPa.

### Grüneisen parameters

The force constants were calculated again in each of the twelve strained cells. A mode with eigenvector e and angular frequency ω then has γᵢ = −⟨e|∂D/∂εᵢ|e⟩/(2ω²) = −∂ln ω/∂εᵢ, where D is the dynamical matrix, and its volume parameter is the mean of γ along x, y and z. The optical modes at Γ are these. Modes within 0.005 THz share their mean. No separate long-range electric term is added to the phonons, so the splitting of longitudinal from transverse optical modes is missing at Γ and rough near it.

| Mode | THz | Mostly | γ xx | γ yy | γ zz | γ volume |
| --- | --- | --- | --- | --- | --- | --- |
| 4 | 4.20 | Mg 70% | −0.34 | 3.42 | 2.45 | 1.84 |
| 5 | 4.29 | Sb 56% | −0.16 | 1.34 | −0.13 | 0.35 |
| 6 | 4.44 | Sb 44% | −0.19 | 0.36 | −0.55 | −0.13 |
| 7 | 4.65 | O 47% | 1.00 | 2.14 | 0.46 | 1.20 |
| 8 | 4.85 | O 67% | 1.36 | 2.45 | 3.62 | 2.48 |
| 9 | 4.87 | O 62% | 1.20 | 0.07 | 1.04 | 0.77 |
| 10 | 4.91 | O 46% | −0.26 | 1.40 | 2.09 | 1.08 |
| 11 | 4.98 | Sb 56% | 0.69 | 0.93 | 0.35 | 0.66 |
| 12 | 5.08 | O 56% | 1.41 | 1.96 | 1.36 | 1.58 |
| 13 | 5.18 | O 71% | 0.97 | 0.97 | 1.30 | 1.08 |
| 14 | 5.50 | O 59% | 0.92 | 1.26 | 0.60 | 0.93 |
| 15 | 5.52 | O 66% | 1.12 | 0.78 | 0.63 | 0.84 |
| 16 | 5.55 | O 83% | −0.55 | 1.25 | −0.52 | 0.06 |
| 17 | 5.63 | O 34% | 0.63 | 1.10 | 0.41 | 0.71 |
| 18 | 5.90 | O 42% | 0.50 | 0.96 | 0.76 | 0.74 |
| 19 | 6.17 | O 50% | 1.08 | 1.10 | 1.22 | 1.14 |
| 20 | 6.43 | O 45% | 0.75 | 1.96 | 1.82 | 1.51 |
| 21 | 6.55 | O 66% | 0.43 | 1.77 | 0.62 | 0.94 |
| 22 | 6.62 | O 71% | 0.35 | 1.72 | 1.05 | 1.04 |
| 23 | 6.76 | O 78% | 0.86 | 0.93 | 1.77 | 1.19 |
| 24 | 6.90 | O 62% | 0.91 | 3.34 | 0.61 | 1.62 |
| 25 | 7.06 | Mg 57% | 0.74 | 3.39 | 1.54 | 1.89 |
| 26 | 7.15 | O 55% | 1.02 | 2.42 | 2.49 | 1.97 |
| 27 | 7.27 | O 75% | 0.65 | 1.99 | 1.31 | 1.32 |
| 28 | 7.28 | O 78% | 0.02 | 1.55 | 1.52 | 1.03 |
| 29 | 7.58 | O 72% | 1.14 | 1.04 | 0.89 | 1.02 |
| 30 | 7.85 | O 54% | 0.63 | 1.68 | 1.31 | 1.21 |
| 31 | 7.89 | O 79% | 0.87 | 1.14 | 1.01 | 1.00 |
| 32 | 8.14 | O 90% | 0.45 | 1.12 | 1.38 | 0.98 |
| 33 | 8.42 | O 43% | 0.43 | 1.87 | 1.54 | 1.28 |
| 34 | 8.54 | O 76% | 0.58 | 0.79 | 1.17 | 0.85 |
| 35 | 8.84 | O 67% | 0.71 | 1.45 | 1.61 | 1.25 |
| 36 | 8.94 | O 60% | 0.87 | 1.57 | 1.50 | 1.32 |
| 37 | 9.00 | O 71% | 0.57 | 0.63 | 0.94 | 0.72 |
| 38 | 9.02 | O 67% | 0.74 | 1.24 | 1.92 | 1.30 |
| 39 | 9.34 | O 63% | 0.66 | 1.62 | 2.55 | 1.61 |
| 40 | 9.37 | O 81% | 0.70 | 1.12 | 1.77 | 1.20 |
| 41 | 9.66 | O 65% | 0.58 | 1.10 | 1.54 | 1.07 |
| 42 | 9.89 | O 70% | 0.68 | 1.50 | 1.96 | 1.38 |
| 43 | 10.03 | O 68% | 0.67 | 2.01 | 0.92 | 1.20 |
| 44 | 10.29 | O 77% | 0.61 | 0.75 | 1.31 | 0.89 |
| 45 | 10.34 | O 56% | 0.41 | 1.08 | 1.03 | 0.84 |
| 46 | 10.58 | O 54% | 0.62 | 1.37 | 2.18 | 1.39 |
| 47 | 10.62 | O 84% | 0.88 | 1.19 | 1.49 | 1.19 |
| 48 | 10.85 | O 81% | 0.21 | 0.60 | 1.03 | 0.61 |
| 49 | 11.46 | O 71% | 0.43 | 0.68 | 1.17 | 0.76 |
| 50 | 11.73 | O 84% | 0.53 | 1.06 | 0.84 | 0.81 |
| 51 | 12.06 | O 85% | 0.77 | 0.74 | 1.23 | 0.92 |
| 52 | 12.14 | O 62% | 0.72 | 0.86 | 0.95 | 0.84 |
| 53 | 12.81 | O 74% | 0.50 | 0.80 | 0.95 | 0.75 |
| 54 | 13.50 | Mg 47% | 1.46 | −0.09 | 0.40 | 0.59 |
| 55 | 13.74 | O 91% | 0.40 | 0.58 | 1.09 | 0.69 |
| 56 | 13.86 | O 82% | 0.57 | 0.46 | 0.94 | 0.66 |
| 57 | 14.00 | O 82% | 0.83 | 0.59 | 0.74 | 0.72 |
| 58 | 14.09 | O 79% | 0.78 | 0.46 | 0.55 | 0.59 |
| 59 | 14.24 | O 85% | 0.95 | 0.46 | 0.77 | 0.72 |
| 60 | 14.34 | O 83% | 0.89 | 0.62 | 0.71 | 0.74 |
| 61 | 15.17 | O 71% | 1.01 | 0.44 | 0.79 | 0.75 |
| 62 | 15.27 | O 88% | 0.63 | 0.51 | 0.55 | 0.56 |
| 63 | 15.51 | O 90% | 0.62 | 0.49 | 0.70 | 0.60 |
| 64 | 15.81 | O 79% | 0.84 | 0.36 | 0.77 | 0.66 |
| 65 | 15.93 | O 82% | 0.75 | 0.50 | 0.55 | 0.60 |
| 66 | 16.15 | O 73% | 0.14 | 0.20 | 0.44 | 0.26 |
| 67 | 16.25 | O 55% | 0.76 | 0.34 | 0.52 | 0.54 |
| 68 | 16.27 | O 74% | 0.15 | 0.38 | 0.40 | 0.31 |
| 69 | 16.47 | O 78% | 0.22 | 0.24 | 0.45 | 0.30 |
| 70 | 16.50 | O 70% | 0.20 | 0.18 | 0.28 | 0.22 |
| 71 | 16.84 | O 73% | 0.48 | 0.19 | 0.66 | 0.44 |
| 72 | 17.03 | O 68% | 0.00 | 0.14 | 0.33 | 0.16 |
| 73 | 17.37 | O 64% | 0.20 | 0.26 | 0.49 | 0.32 |
| 74 | 17.56 | O 68% | 0.32 | 0.29 | 0.60 | 0.40 |
| 75 | 17.91 | O 60% | 0.43 | 0.31 | 0.62 | 0.45 |
| 76 | 17.96 | O 64% | 0.24 | 0.46 | 0.37 | 0.36 |
| 77 | 18.14 | O 58% | 0.18 | 0.49 | 0.47 | 0.38 |
| 78 | 18.39 | O 64% | 0.45 | 0.27 | 0.95 | 0.56 |
| 79 | 19.80 | O 79% | 0.71 | 0.28 | 0.65 | 0.55 |
| 80 | 20.07 | O 70% | 0.59 | 0.11 | 0.51 | 0.40 |
| 81 | 20.32 | O 64% | 0.66 | 0.15 | 0.44 | 0.42 |
| 82 | 20.70 | O 77% | 0.67 | 0.20 | 0.43 | 0.43 |
| 83 | 20.76 | O 67% | 0.59 | 0.15 | 0.40 | 0.38 |
| 84 | 20.96 | O 66% | 0.60 | 0.18 | 0.36 | 0.38 |
| 85 | 24.47 | O 71% | 1.17 | 0.18 | 1.39 | 0.91 |
| 86 | 24.91 | O 70% | 1.02 | 0.19 | 1.29 | 0.83 |
| 87 | 25.81 | O 74% | 0.67 | 0.18 | 1.09 | 0.65 |
| 88 | 26.23 | O 75% | 0.73 | 0.15 | 1.08 | 0.65 |
| 89 | 27.32 | O 84% | 0.52 | 0.21 | 1.31 | 0.68 |
| 90 | 27.56 | O 86% | 0.60 | 0.16 | 1.44 | 0.73 |
| 91 | 27.80 | O 73% | 0.82 | 0.18 | 1.21 | 0.74 |
| 92 | 28.88 | O 82% | 0.59 | 0.19 | 0.73 | 0.50 |
| 93 | 30.06 | O 86% | 0.20 | 0.04 | 0.36 | 0.20 |
| 94 | 30.19 | O 85% | 0.20 | 0.01 | 0.36 | 0.19 |
| 95 | 30.62 | O 95% | 0.26 | 0.14 | 0.47 | 0.29 |
| 96 | 32.00 | O 74% | 0.19 | 0.03 | 0.44 | 0.22 |
| 97 | 32.68 | O 71% | 0.45 | 0.30 | 0.68 | 0.48 |
| 98 | 32.90 | O 67% | 0.46 | 0.28 | 0.72 | 0.48 |
| 99 | 33.35 | O 74% | 0.43 | 0.28 | 0.70 | 0.47 |
| 100 | 33.69 | O 74% | 0.24 | 0.24 | 0.54 | 0.34 |
| 101 | 34.50 | O 76% | 0.07 | 0.24 | 0.37 | 0.23 |
| 102 | 35.33 | O 68% | 0.18 | 0.16 | 0.48 | 0.27 |
| 103 | 37.51 | O 61% | 0.19 | 0.35 | 0.43 | 0.33 |
| 104 | 37.56 | O 60% | 0.25 | 0.36 | 0.45 | 0.35 |
| 105 | 37.89 | O 60% | 0.21 | 0.30 | 0.50 | 0.34 |
| 106 | 37.92 | O 59% | 0.24 | 0.35 | 0.50 | 0.37 |
| 107 | 38.88 | O 56% | 0.24 | 0.29 | 0.38 | 0.30 |
| 108 | 39.35 | O 55% | 0.26 | 0.29 | 0.40 | 0.32 |

Over the whole mesh, with the branches numbered by frequency at each wave vector:

| Branch | Range (THz) | Mean γ | Its standard deviation | Heat capacity at 300 K (k) | Mostly |
| --- | --- | --- | --- | --- | --- |
| 1 | 0.35i to 2.88 | 1.59 | 0.97 | 0.981 | O 41% |
| 2 | 0.48 to 3.09 | 1.13 | 0.72 | 0.987 | O 39% |
| 3 | 0.71 to 3.46 | 0.98 | 0.66 | 0.981 | O 38% |
| 4 | 2.99 to 4.17 | 0.68 | 0.38 | 0.974 | Sb 36% |
| 5 | 3.21 to 4.27 | 0.84 | 0.36 | 0.971 | O 33% |
| 6 | 3.62 to 4.52 | 0.88 | 0.38 | 0.967 | O 34% |
| 7 | 3.80 to 4.63 | 1.24 | 0.43 | 0.964 | O 38% |
| 8 | 4.05 to 4.84 | 1.34 | 0.52 | 0.960 | O 42% |
| 9 | 4.38 to 4.88 | 1.02 | 0.53 | 0.956 | O 50% |
| 10 | 4.54 to 4.99 | 1.10 | 0.55 | 0.953 | O 50% |
| 11 | 4.70 to 5.14 | 1.20 | 0.44 | 0.950 | O 52% |
| 12 | 4.86 to 5.42 | 1.16 | 0.36 | 0.946 | O 56% |
| 13 | 5.04 to 5.46 | 1.07 | 0.34 | 0.943 | O 56% |
| 14 | 5.25 to 5.62 | 0.95 | 0.30 | 0.940 | O 60% |
| 15 | 5.33 to 5.74 | 0.88 | 0.29 | 0.937 | O 62% |
| 16 | 5.41 to 5.88 | 0.98 | 0.32 | 0.935 | O 62% |
| 17 | 5.51 to 6.02 | 1.12 | 0.38 | 0.932 | O 60% |
| 18 | 5.73 to 6.20 | 1.04 | 0.28 | 0.928 | O 61% |
| 19 | 5.91 to 6.39 | 1.07 | 0.33 | 0.923 | O 57% |
| 20 | 6.10 to 6.60 | 1.05 | 0.33 | 0.918 | O 61% |
| 21 | 6.22 to 6.71 | 1.16 | 0.40 | 0.914 | O 61% |
| 22 | 6.38 to 6.88 | 1.17 | 0.35 | 0.910 | O 61% |
| 23 | 6.63 to 7.06 | 1.10 | 0.28 | 0.905 | O 64% |
| 24 | 6.83 to 7.22 | 1.21 | 0.29 | 0.901 | O 61% |
| 25 | 6.96 to 7.39 | 1.30 | 0.38 | 0.897 | O 60% |
| 26 | 7.13 to 7.54 | 1.29 | 0.33 | 0.892 | O 61% |
| 27 | 7.27 to 7.62 | 1.21 | 0.30 | 0.889 | O 65% |
| 28 | 7.36 to 7.84 | 1.09 | 0.31 | 0.885 | O 69% |
| 29 | 7.51 to 7.93 | 1.21 | 0.31 | 0.881 | O 64% |
| 30 | 7.72 to 8.14 | 1.21 | 0.30 | 0.876 | O 66% |
| 31 | 7.92 to 8.26 | 1.18 | 0.30 | 0.872 | O 64% |
| 32 | 8.05 to 8.44 | 1.02 | 0.22 | 0.867 | O 64% |
| 33 | 8.25 to 8.61 | 1.06 | 0.23 | 0.862 | O 65% |
| 34 | 8.43 to 8.74 | 1.16 | 0.24 | 0.857 | O 69% |
| 35 | 8.50 to 8.94 | 1.11 | 0.20 | 0.852 | O 68% |
| 36 | 8.66 to 9.15 | 1.19 | 0.20 | 0.847 | O 67% |
| 37 | 8.84 to 9.30 | 1.20 | 0.21 | 0.842 | O 69% |
| 38 | 9.04 to 9.41 | 1.14 | 0.20 | 0.837 | O 70% |
| 39 | 9.25 to 9.57 | 1.17 | 0.16 | 0.831 | O 71% |
| 40 | 9.40 to 9.74 | 1.26 | 0.23 | 0.827 | O 73% |
| 41 | 9.51 to 9.85 | 1.23 | 0.22 | 0.822 | O 72% |
| 42 | 9.63 to 10.05 | 1.23 | 0.24 | 0.818 | O 71% |
| 43 | 9.77 to 10.21 | 1.19 | 0.21 | 0.812 | O 67% |
| 44 | 10.03 to 10.44 | 1.13 | 0.22 | 0.803 | O 59% |
| 45 | 10.20 to 10.66 | 1.04 | 0.22 | 0.796 | O 68% |
| 46 | 10.46 to 10.89 | 0.96 | 0.19 | 0.789 | O 73% |
| 47 | 10.65 to 11.06 | 0.89 | 0.19 | 0.783 | O 70% |
| 48 | 10.85 to 11.49 | 0.87 | 0.15 | 0.776 | O 68% |
| 49 | 11.09 to 11.77 | 0.76 | 0.12 | 0.764 | O 70% |
| 50 | 11.52 to 11.98 | 0.89 | 0.10 | 0.751 | O 79% |
| 51 | 11.92 to 12.26 | 0.86 | 0.08 | 0.739 | O 74% |
| 52 | 12.11 to 12.51 | 0.88 | 0.10 | 0.733 | O 70% |
| 53 | 12.84 to 13.34 | 0.66 | 0.10 | 0.705 | O 68% |
| 54 | 13.08 to 13.60 | 0.57 | 0.10 | 0.697 | O 60% |
| 55 | 13.50 to 13.81 | 0.71 | 0.05 | 0.682 | O 85% |
| 56 | 13.72 to 14.02 | 0.68 | 0.05 | 0.674 | O 84% |
| 57 | 13.79 to 14.11 | 0.68 | 0.05 | 0.669 | O 83% |
| 58 | 14.06 to 14.37 | 0.71 | 0.06 | 0.662 | O 82% |
| 59 | 14.16 to 14.59 | 0.76 | 0.06 | 0.655 | O 84% |
| 60 | 14.38 to 14.82 | 0.75 | 0.07 | 0.648 | O 81% |
| 61 | 14.71 to 15.37 | 0.61 | 0.07 | 0.633 | O 83% |
| 62 | 15.07 to 15.51 | 0.66 | 0.04 | 0.622 | O 71% |
| 63 | 15.41 to 15.69 | 0.60 | 0.07 | 0.611 | O 80% |
| 64 | 15.60 to 15.85 | 0.59 | 0.04 | 0.606 | O 81% |
| 65 | 15.82 to 16.16 | 0.43 | 0.04 | 0.596 | O 79% |
| 66 | 16.10 to 16.34 | 0.39 | 0.08 | 0.587 | O 73% |
| 67 | 16.19 to 16.47 | 0.38 | 0.06 | 0.584 | O 73% |
| 68 | 16.31 to 16.52 | 0.36 | 0.06 | 0.580 | O 74% |
| 69 | 16.41 to 16.63 | 0.35 | 0.08 | 0.577 | O 71% |
| 70 | 16.42 to 16.84 | 0.38 | 0.09 | 0.573 | O 73% |
| 71 | 16.64 to 17.14 | 0.42 | 0.05 | 0.563 | O 71% |
| 72 | 17.04 to 17.36 | 0.25 | 0.04 | 0.551 | O 66% |
| 73 | 17.25 to 17.69 | 0.35 | 0.04 | 0.542 | O 63% |
| 74 | 17.49 to 17.83 | 0.37 | 0.03 | 0.535 | O 65% |
| 75 | 17.63 to 18.05 | 0.39 | 0.04 | 0.529 | O 65% |
| 76 | 17.82 to 18.20 | 0.39 | 0.06 | 0.523 | O 65% |
| 77 | 18.00 to 18.34 | 0.42 | 0.05 | 0.517 | O 63% |
| 78 | 18.19 to 18.52 | 0.48 | 0.04 | 0.510 | O 61% |
| 79 | 19.65 to 20.09 | 0.48 | 0.05 | 0.459 | O 76% |
| 80 | 19.80 to 20.38 | 0.43 | 0.03 | 0.450 | O 73% |
| 81 | 20.12 to 20.68 | 0.44 | 0.02 | 0.441 | O 72% |
| 82 | 20.49 to 20.92 | 0.43 | 0.02 | 0.430 | O 71% |
| 83 | 20.67 to 21.09 | 0.42 | 0.02 | 0.424 | O 69% |
| 84 | 20.94 to 21.38 | 0.43 | 0.02 | 0.417 | O 67% |
| 85 | 24.46 to 24.89 | 0.89 | 0.01 | 0.314 | O 71% |
| 86 | 24.94 to 25.79 | 0.79 | 0.03 | 0.295 | O 71% |
| 87 | 25.72 to 26.39 | 0.66 | 0.03 | 0.279 | O 75% |
| 88 | 26.24 to 27.28 | 0.66 | 0.04 | 0.265 | O 76% |
| 89 | 26.88 to 27.62 | 0.71 | 0.04 | 0.250 | O 79% |
| 90 | 27.13 to 28.03 | 0.67 | 0.05 | 0.239 | O 78% |
| 91 | 27.78 to 28.60 | 0.69 | 0.03 | 0.230 | O 82% |
| 92 | 28.44 to 29.55 | 0.53 | 0.03 | 0.215 | O 84% |
| 93 | 29.96 to 30.32 | 0.21 | 0.01 | 0.191 | O 87% |
| 94 | 30.16 to 30.66 | 0.23 | 0.02 | 0.185 | O 89% |
| 95 | 30.63 to 31.58 | 0.27 | 0.02 | 0.175 | O 88% |
| 96 | 31.21 to 32.05 | 0.25 | 0.03 | 0.165 | O 79% |
| 97 | 32.64 to 32.98 | 0.48 | 0.01 | 0.147 | O 70% |
| 98 | 32.85 to 33.61 | 0.45 | 0.01 | 0.140 | O 70% |
| 99 | 33.36 to 34.14 | 0.41 | 0.03 | 0.133 | O 69% |
| 100 | 33.68 to 34.49 | 0.38 | 0.04 | 0.129 | O 69% |
| 101 | 34.44 to 35.19 | 0.22 | 0.04 | 0.121 | O 73% |
| 102 | 34.81 to 35.66 | 0.25 | 0.03 | 0.114 | O 70% |
| 103 | 37.34 to 37.75 | 0.34 | 0.01 | 0.090 | O 61% |
| 104 | 37.53 to 37.86 | 0.34 | 0.01 | 0.088 | O 60% |
| 105 | 37.81 to 38.40 | 0.35 | 0.01 | 0.086 | O 60% |
| 106 | 37.94 to 38.96 | 0.34 | 0.01 | 0.081 | O 59% |
| 107 | 38.88 to 39.55 | 0.31 | 0.01 | 0.075 | O 56% |
| 108 | 39.30 to 40.18 | 0.32 | 0.01 | 0.073 | O 56% |

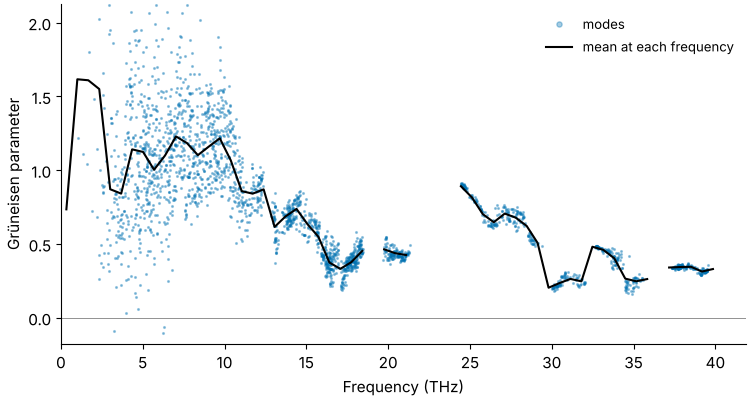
The volume Grüneisen parameters of 2,500 modes of F1 picked at random from the mesh, of which 15 lie outside the plot. A positive one softens as the crystal swells. Modes with a negative one hold 0.2% of the heat capacity at 300 K.

### Expansion to first order

Warming at a fixed cell builds up a thermal pressure, positive in compression, whose slope with temperature is Σ c·γᵢ/V over the modes, where c is a mode's heat capacity. Letting the cell yield turns that into α = S·Σ c·γ/V. At 300 K, Cv = 1.8945 k per atom and V = 11.008 Å³ per atom, so Cv/V = 2.3762 MPa/K.

| Direction | γ, weighted by heat capacity | Thermal pressure's slope (MPa/K) | α (10⁻⁶/K) |
| --- | --- | --- | --- |
| xx | 0.603 | 1.432 | 4.81 |
| yy | 1.081 | 2.568 | 20.57 |
| zz | 1.026 | 2.438 | 6.60 |
| yz | 0.005 | 0.012 | −12.88 |
| xz | 0.020 | 0.048 | −3.99 |
| xy | 0.023 | 0.054 | 10.98 |

The first three add up to a volume coefficient of 32.0×10⁻⁶/K, and the shears are engineering strains. The tensor's principal values are 3.1, 4.1, 24.8×10⁻⁶/K. Zero-point motion alone swells the static cell by 0.92% in volume. The heat capacity at constant pressure adds T·V·α·C·α, which is 0.0182 k per atom at 300 K.

| T (K) | γ = αBV/Cv | α along a (10⁻⁶/K) | along b | along c | α volume | Volume over the static one (%) | Cp (J/(K mol of atoms)) |
| --- | --- | --- | --- | --- | --- | --- | --- |
| 30 | 1.745 | 0.12 | 0.50 | 0.79 | 1.36 | 0.924 | 0.352 |
| 40 | 1.596 | 0.26 | 1.02 | 1.63 | 2.85 | 0.926 | 0.803 |
| 50 | 1.510 | 0.47 | 1.68 | 2.65 | 4.73 | 0.930 | 1.412 |
| 75 | 1.383 | 1.10 | 3.66 | 5.46 | 10.10 | 0.949 | 3.292 |
| 100 | 1.291 | 1.71 | 5.60 | 8.00 | 15.10 | 0.980 | 5.277 |
| 125 | 1.212 | 2.25 | 7.24 | 10.01 | 19.19 | 1.023 | 7.152 |
| 150 | 1.144 | 2.75 | 8.56 | 11.55 | 22.42 | 1.075 | 8.860 |
| 200 | 1.040 | 3.60 | 10.45 | 13.60 | 26.99 | 1.200 | 11.756 |
| 250 | 0.967 | 4.28 | 11.66 | 14.82 | 29.95 | 1.343 | 14.058 |
| 300 | 0.914 | 4.81 | 12.47 | 15.60 | 31.98 | 1.498 | 15.903 |
| 350 | 0.875 | 5.23 | 13.04 | 16.12 | 33.43 | 1.661 | 17.395 |
| 400 | 0.846 | 5.55 | 13.44 | 16.50 | 34.52 | 1.831 | 18.611 |
| 450 | 0.823 | 5.81 | 13.75 | 16.78 | 35.34 | 2.006 | 19.606 |
| 500 | 0.806 | 6.02 | 13.99 | 16.99 | 35.99 | 2.185 | 20.428 |
| 600 | 0.781 | 6.32 | 14.32 | 17.29 | 36.91 | 2.549 | 21.682 |
| 700 | 0.765 | 6.52 | 14.54 | 17.48 | 37.53 | 2.922 | 22.577 |
| 800 | 0.754 | 6.66 | 14.69 | 17.62 | 37.96 | 3.299 | 23.238 |
| 900 | 0.746 | 6.76 | 14.79 | 17.71 | 38.26 | 3.681 | 23.743 |
| 1000 | 0.740 | 6.84 | 14.87 | 17.78 | 38.49 | 4.064 | 24.141 |

Under 30 K the mesh is too coarse for the few modes that count.

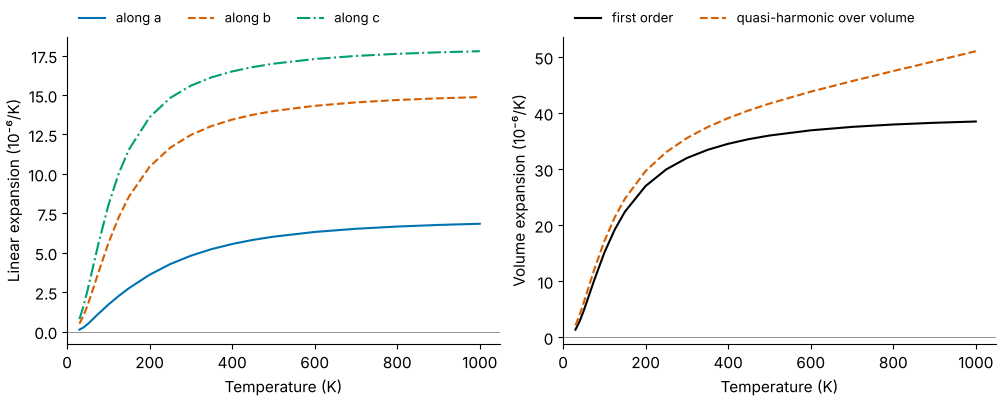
The coefficients of thermal expansion of F1, along the conventional cell's axes to first order (left) and of its volume (right). The quasi-harmonic curve ends where its least free energy leaves the volumes in the fit, or at 1,000 K.

### The quasi-harmonic approximation over volume

At each of these volumes the cell's shape and the atoms were relaxed in the static potential, and the phonons were calculated again. Energies are in meV per atom, the static one being measured from the static minimum.

| Change (%) | Volume (Å³/atom) | Static energy | Static pressure (GPa) | Lowest mode (THz) | Mean (THz) | Phonons' free energy at 0 K | 300 K | 600 K | 900 K | In the fit |
| --- | --- | --- | --- | --- | --- | --- | --- | --- | --- | --- |
| −3.5 | 10.622 | 3.24 | 2.848 | 0.28i | 15.929 | 98.82 | 81.55 | 18.30 | −78.47 | yes |
| −2.0 | 10.788 | 1.00 | 1.515 | 0.33i | 15.804 | 98.04 | 80.40 | 16.39 | −81.20 | yes |
| −1.0 | 10.898 | 0.24 | 0.717 | 0.31i | 15.725 | 97.55 | 79.64 | 15.12 | −83.04 | yes |
| 0.0 | 11.008 | 0.00 | 0.000 | 0.34i | 15.652 | 97.10 | 78.91 | 13.89 | −84.80 | yes |
| 1.0 | 11.118 | 0.23 | −0.644 | 0.37i | 15.586 | 96.69 | 78.23 | 12.72 | −86.49 | yes |
| 2.0 | 11.228 | 0.87 | −1.202 | 0.39i | 15.524 | 96.30 | 77.55 | 11.53 | −88.23 | yes |
| 3.5 | 11.393 | 2.46 | −1.855 | 0.45i | 15.450 | 95.84 | 76.66 | 9.94 | −90.55 | yes |
| 5.0 | 11.558 | 4.60 | −2.260 | 0.51i | 15.400 | 95.53 | 75.92 | 8.56 | −92.59 | yes |
| 7.0 | 11.778 | 7.85 | −2.410 | 0.56i | 15.374 | 95.37 | 75.19 | 7.10 | −94.77 | yes |
| 9.5 | 12.053 | 11.93 | −2.331 | 1.44i | 15.354 | 95.27 | 74.65 | 6.49 | −95.21 | no |

Modes that are imaginary or under 0.1 THz are left out of the sums, and take their entropy with them. So the fit uses the longest run of volumes round the static one in which a real lowest mode keeps a third of its frequency, the share that is left out changes by under 0.05%, the cell relaxed, and the results lie on smooth curves.

The static energy is fitted by a third-order Birch–Murnaghan curve, which gives the calculated pressures within 0.17 GPa, and the phonons' free energy by a parabola, which misses it at 300 K by at most 0.061 meV per atom. Their sum F is least at the equilibrium volume. There B = V·∂²F/∂V², α = (∂s/∂V)/B with s the entropy, and Cp = Cv + T·V·B·α².

| T (K) | Volume (Å³/atom) | B (GPa) | α volume (10⁻⁶/K) | The same to first order | Cp (J/(K mol of atoms)) |
| --- | --- | --- | --- | --- | --- |
| 0 | 11.0971 | 66.4 | 0.0 | 0.0 | 0.000 |
| 50 | 11.0980 | 66.1 | 6.2 | 4.7 | 1.454 |
| 75 | 11.1006 | 65.7 | 12.0 | 10.1 | 3.360 |
| 100 | 11.1046 | 65.2 | 17.2 | 15.1 | 5.354 |
| 125 | 11.1101 | 64.6 | 21.4 | 19.2 | 7.232 |
| 150 | 11.1165 | 64.0 | 24.7 | 22.4 | 8.938 |
| 200 | 11.1318 | 62.7 | 29.7 | 27.0 | 11.828 |
| 250 | 11.1491 | 61.3 | 33.0 | 29.9 | 14.126 |
| 300 | 11.1685 | 59.9 | 35.5 | 32.0 | 15.967 |
| 350 | 11.1887 | 58.6 | 37.5 | 33.4 | 17.456 |
| 400 | 11.2104 | 57.2 | 39.1 | 34.5 | 18.669 |
| 450 | 11.2327 | 55.8 | 40.5 | 35.3 | 19.663 |
| 500 | 11.2558 | 54.4 | 41.7 | 36.0 | 20.482 |
| 600 | 11.3040 | 51.7 | 43.8 | 36.9 | 21.733 |
| 700 | 11.3546 | 49.1 | 45.7 | 37.5 | 22.626 |
| 800 | 11.4078 | 46.4 | 47.5 | 38.0 | 23.286 |
| 900 | 11.4629 | 43.8 | 49.2 | 38.3 | 23.792 |
| 1000 | 11.5207 | 41.2 | 51.0 | 38.5 | 24.191 |

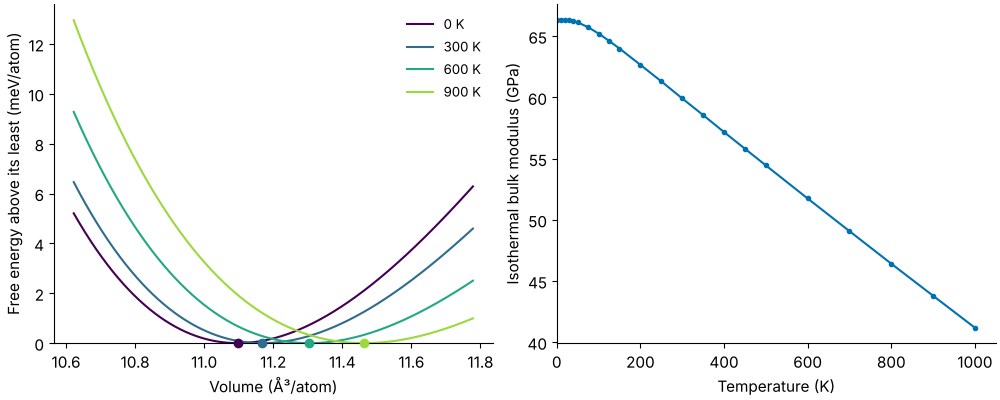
The fitted quasi-harmonic free energy of F1 against volume, each curve measured from its own lowest value, with a dot on each minimum that lies inside the range (left). The bulk modulus is the curvature at the minimum (right).

### Error bars

The first-order calculation was repeated with a supercell of 1656 atoms, a mesh of 6×6×6 and strains of ±1.0%. Its lowest mode is 0.52 THz. At 300 K the two runs give the following.

| Run | α along a (10⁻⁶/K) | along b | along c | α volume | γ = αBV/Cv | Static B (GPa) | Cp (J/(K mol of atoms)) | Entropy (J/(K mol of atoms)) |
| --- | --- | --- | --- | --- | --- | --- | --- | --- |
| Main | 4.81 | 12.47 | 15.60 | 31.98 | 0.91 | 67.92 | 15.90 | 13.99 |
| Repeated | 4.81 | 12.54 | 15.61 | 32.18 | 0.92 | 68.08 | 15.91 | 14.00 |

The fit over volume was repeated without an outer volume.

| Fit | B (GPa) | α volume (10⁻⁶/K) |
| --- | --- | --- |
| All volumes | 59.92 | 35.54 |
| Without the smallest | 62.44 | 34.56 |
| Without the largest | 60.04 | 35.98 |

The potential was tested against r²SCAN+rVV10 in a cell of 36 atoms of F1, at rest and with every atom moved at random by about 0.06 Å along each axis, one way and then the opposite way. The part of the forces that changes sign is harmonic, and the part that keeps its sign is anharmonic.

| Part | DFT's rms force (eV/Å) | The potential's over DFT's, by least squares | Rms miss |
| --- | --- | --- | --- |
| Harmonic | 2.6405 | 1.01 | 2% |
| Anharmonic | 0.7247 | 1.00 | 1% |

Scaling each set of constants to match DFT gives a further row. The expansion goes as the cubic constants over the square of the harmonic ones, γ as their plain ratio, B as the harmonic ones, and the entropy as −1.5R times their logarithm.

| Value | Source | Arithmetic | Change |
| --- | --- | --- | --- |
| Volume expansion, first order (10⁻⁶/K) | supercell, mesh and strain | 32.18 − 31.98 | 0.20 |
| Volume expansion, first order (10⁻⁶/K) | the two theories | 35.54 − 31.98 | 3.56 |
| Volume expansion, first order (10⁻⁶/K) | the potential against DFT | 31.98 × (1.01²/1.00 − 1) | 0.64 |
| Volume expansion, quasi-harmonic over volume (10⁻⁶/K) | the two theories | 31.98 − 35.54 | −3.56 |
| Volume expansion, quasi-harmonic over volume (10⁻⁶/K) | the fit's range | 34.56 − 35.54 | −0.98 |
| Volume expansion, quasi-harmonic over volume (10⁻⁶/K) | the potential against DFT | 35.54 × (1.01²/1.00 − 1) | 0.71 |
| Grüneisen parameter, αBV/Cv | supercell, mesh and strain | 0.92 − 0.91 | 0.01 |
| Grüneisen parameter, αBV/Cv | the two theories | 3.56 × 0.0286, which is BV/Cv in 10⁶ K | 0.10 |
| Grüneisen parameter, αBV/Cv | the potential against DFT | 0.91 × (1.01/1.00 − 1) | 0.01 |
| Cp (J/(K mol of atoms)) | supercell, mesh and strain | 15.91 − 15.90 | 0.01 |
| Cp (J/(K mol of atoms)) | the expansion's bar | 2 × 3.62/31.98 × 0.15, which is Cp − Cv | 0.03 |
| Vibrational entropy (J/(K mol of atoms)) | supercell, mesh and strain | 14.00 − 13.99 | 0.01 |
| Vibrational entropy (J/(K mol of atoms)) | the potential against DFT | 1.5R × ln 1.01 | 0.12 |
| Static bulk modulus (GPa) | supercell, mesh and strain | 68.08 − 67.92 | 0.16 |
| Static bulk modulus (GPa) | the potential against DFT | 67.92 × (1/1.01 − 1) | −0.67 |
| Bulk modulus, quasi-harmonic over volume (GPa) | the fit's range | 62.44 − 59.92 | 2.52 |
| Bulk modulus, quasi-harmonic over volume (GPa) | the potential against DFT | 59.92 × (1/1.01 − 1) | −0.59 |

A value's bar is the root of the sum of the squares of its changes, and at least one in the last place that is printed.

## The polymorph's values

| At 300 K | Value | Error bar | The bar covers |
| --- | --- | --- | --- |
| Volume expansion, first order (10⁻⁶/K) | 32.0 | ±3.6 | supercell, mesh and strain; the two theories; the potential against DFT |
| Volume expansion, quasi-harmonic over volume (10⁻⁶/K) | 35.5 | ±3.8 | the two theories; the fit's range; the potential against DFT |
| Grüneisen parameter, αBV/Cv | 0.91 | ±0.10 | supercell, mesh and strain; the two theories; the potential against DFT |
| Cp (J/(K mol of atoms)) | 15.90 | ±0.03 | supercell, mesh and strain; the expansion's bar |
| Vibrational entropy (J/(K mol of atoms)) | 13.99 | ±0.12 | supercell, mesh and strain; the potential against DFT |
| Static bulk modulus (GPa) | 67.9 | ±0.7 | supercell, mesh and strain; the potential against DFT |
| Bulk modulus, quasi-harmonic over volume (GPa) | 59.9 | ±2.6 | the fit's range; the potential against DFT |
| Cp (J/(g K)) | 0.629 | ±0.001 | supercell, mesh and strain; the expansion's bar |
| Debye temperature of the hot limit, from the mean square frequency (K) | 1157 | not calculated | nothing |

The linear expansion of F1 at 300 K, to first order and in 10⁻⁶/K, is:

| Run | Along a | Along b | Along c | Least principal value | Middle | Greatest |
| --- | --- | --- | --- | --- | --- | --- |
| Main | 4.8 | 12.5 | 15.6 | 3.1 | 4.1 | 24.8 |
| Repeated with other settings | 4.8 | 12.5 | 15.6 | 3.1 | 4.3 | 24.8 |

As a test, six supercells were drawn from the harmonic phonons' own distribution of displacements, with zero-point motion. This is the rms force that the harmonic constants miss in them, as a share of the whole, at the first of 100, 300 and 600 K where it passes 40%. The test's supercell is smaller than the phonons', and has harmonic constants of its own. A large share need not shift an element's mean frequency much.

| T (K) | All atoms of F1 | O | Mg | P | Sb |
| --- | --- | --- | --- | --- | --- |
| 600 | 24% | 24% | 40% | 21% | 26% |

No bar covers anharmonicity beyond the quasi-harmonic level or the functional's error. The test against DFT enters only as overall ratios of the forces in a fixed cell, and strains nothing, so the potential's error can be far over these bars, most of all in the bulk modulus. With the force constants interpolated between the supercell's own wave vectors, F1 has imaginary modes down to 0.36i THz, which are left out of any sum that meets them. At q = (−1/17, −1/17, 1/17) in the conventional cell's reciprocal axes, interpolation gives 0.36i THz, and a supercell that holds that wave vector gives 0.52 THz. So that mode is an artefact of the interpolation. False softness tends to overstate the atoms' thermal motion, and makes other values that hang on the lowest modes less sure. For Mg in F1 40% of the rms force isn't harmonic at 600 K, so that element's motion is rough from there. No separate long-range electric term is added to the phonons, so the splitting of longitudinal from transverse optical modes is missing at Γ and rough near it. Values above room temperature assume that the phase survives.


The route over volume fits a parabola to the phonons' free energy and entropy. On the same volumes, other polynomials give:
| T (K) | Fit | Volume expansion (10⁻⁶/K) | Bulk modulus (GPa) |
| --- | --- | --- | --- |
| 900 | Parabola, as above | 49.2 | 43.8 |
| 900 | Cubic | 42.0 | 51.5 |
| 900 | Quartic | 42.1 | 51.6 |
So these quasi-harmonic values hang on the fit's order, which no bar covers. The higher orders also follow the noise more, so they
  don't replace the parabola's.